# Thermoelectric transport: Np5Ge4F28, polymorph S4

The bands are VASP's, in r²SCAN, with a Hubbard U where the polymorph has one.

The nominal charges in Np5Ge4F28 are Np +4, Ge +2 and F -1.

## Thermoelectric transport in Np5Ge4F28 (S4)

The values are those of one ordering, F3-1, which stands for 89% of the polymorph at 300 K. The other orderings are left out, and so is the scattering by disorder. The bands, and any rates of scattering, are those of the calculation of the carriers.

### From the bands alone

The Seebeck coefficient S is the mean entropy that a carrier takes with it, over its charge. It depends on how the time between collisions changes with energy, and not on its size, so with few carriers, all of one kind, the bands nearly settle it. Rigid bands are filled to each doping. Two simple models show how much it hangs on the scattering: one time for all carriers, and a rate in proportion to the density of states, as sound waves give. σ/τ is the conductivity for each second of that one time. A mean S is tr(σS)/tr σ, in which each direction counts by its conductivity, so off-diagonal terms can put it outside the three entries shown. The second model's rate can turn the sign of S, which is that model's doing and no prediction. Where heat excites about as many carriers as the doping gives, electrons and holes cancel in S, which then hangs on the gap and on the ratio of their times.

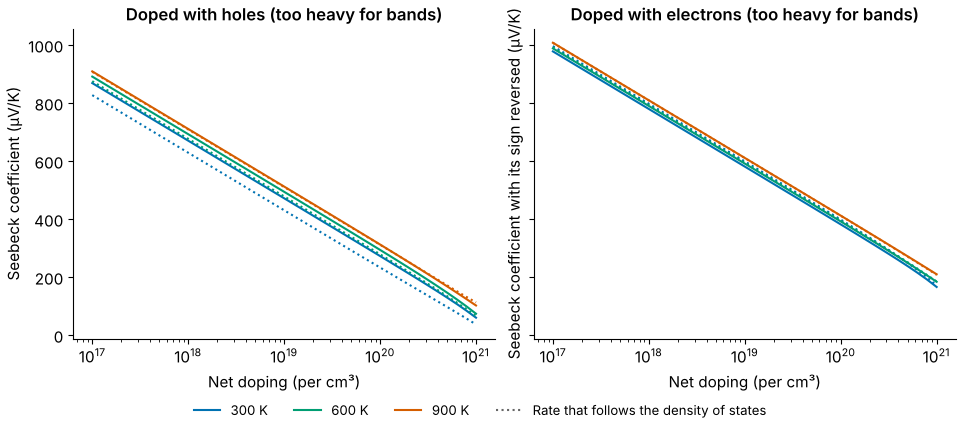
The Seebeck coefficient of Np5Ge4F28 (S4) from its bands alone, for grains side by side. Solid lines give every carrier the same time between collisions, and dotted ones a rate of scattering in proportion to the density of states. Where the carriers are too heavy for bands, the values are only formal.

With holes, which are too heavy for band transport, so that these are formal values, BoltzTraP2's sums give the following, with S in μV/K:

| T (K) | Net doping per cm³ | Fermi level into the band (eV) | S xx | S yy | S zz | Mean S | Mean S in the second model | σ/τ (S/(m s)) |
| --- | --- | --- | --- | --- | --- | --- | --- | --- |
| 300 | 10¹⁷ | −0.218 | +867 | +850 | +877 | +869 | +827 | 2.65×10¹⁴ |
| 300 | 3×10¹⁷ | −0.189 | +772 | +756 | +782 | +774 | +733 | 7.96×10¹⁴ |
| 300 | 10¹⁸ | −0.158 | +668 | +652 | +678 | +670 | +629 | 2.65×10¹⁵ |
| 300 | 3×10¹⁸ | −0.130 | +574 | +557 | +584 | +576 | +534 | 7.95×10¹⁵ |
| 300 | 10¹⁹ | −0.099 | +470 | +453 | +480 | +472 | +431 | 2.64×10¹⁶ |
| 300 | 3×10¹⁹ | −0.070 | +375 | +358 | +385 | +377 | +336 | 7.85×10¹⁶ |
| 300 | 10²⁰ | −0.037 | +271 | +254 | +281 | +273 | +233 | 2.53×10¹⁷ |
| 300 | 3×10²⁰ | −0.006 | +174 | +157 | +184 | +176 | +140 | 6.94×10¹⁷ |
| 300 | 10²¹ | +0.037 | +58 | +40 | +67 | +60 | +37 | 1.66×10¹⁸ |
| 600 | 10¹⁷ | −0.482 | +891 | +879 | +895 | +891 | +875 | 1.36×10¹⁴ |
| 600 | 3×10¹⁷ | −0.425 | +797 | +785 | +800 | +796 | +781 | 4.07×10¹⁴ |
| 600 | 10¹⁸ | −0.363 | +693 | +681 | +696 | +693 | +677 | 1.36×10¹⁵ |
| 600 | 3×10¹⁸ | −0.306 | +598 | +586 | +601 | +598 | +582 | 4.07×10¹⁵ |
| 600 | 10¹⁹ | −0.243 | +494 | +482 | +497 | +494 | +478 | 1.35×10¹⁶ |
| 600 | 3×10¹⁹ | −0.186 | +399 | +387 | +402 | +399 | +383 | 4.03×10¹⁶ |
| 600 | 10²⁰ | −0.123 | +294 | +282 | +297 | +294 | +279 | 1.31×10¹⁷ |
| 600 | 3×10²⁰ | −0.062 | +196 | +183 | +198 | +195 | +181 | 3.65×10¹⁷ |
| 600 | 10²¹ | +0.016 | +76 | +62 | +76 | +74 | +66 | 9.16×10¹⁷ |
| 900 | 10¹⁷ | −0.751 | +918 | +910 | +905 | +909 | +908 | 9.18×10¹³ |
| 900 | 3×10¹⁷ | −0.665 | +824 | +815 | +810 | +814 | +813 | 2.75×10¹⁴ |
| 900 | 10¹⁸ | −0.572 | +720 | +711 | +707 | +711 | +709 | 9.18×10¹⁴ |
| 900 | 3×10¹⁸ | −0.487 | +625 | +616 | +612 | +616 | +614 | 2.75×10¹⁵ |
| 900 | 10¹⁹ | −0.393 | +521 | +513 | +508 | +512 | +511 | 9.15×10¹⁵ |
| 900 | 3×10¹⁹ | −0.307 | +427 | +418 | +413 | +417 | +416 | 2.73×10¹⁶ |
| 900 | 10²⁰ | −0.212 | +322 | +314 | +308 | +312 | +312 | 8.90×10¹⁶ |
| 900 | 3×10²⁰ | −0.122 | +226 | +218 | +210 | +215 | +216 | 2.51×10¹⁷ |
| 900 | 10²¹ | −0.008 | +121 | +113 | +92 | +102 | +113 | 6.54×10¹⁷ |

With four different tenths of the k-points left out of the fit, the mean S at 300 K and 10¹⁹ holes per cm³ is +471.8, +471.5, +471.7 and +471.7.

With electrons, which are too heavy for band transport, so that these are formal values, BoltzTraP2's sums give the following, with S in μV/K:

| T (K) | Net doping per cm³ | Fermi level into the band (eV) | S xx | S yy | S zz | Mean S | Mean S in the second model | σ/τ (S/(m s)) |
| --- | --- | --- | --- | --- | --- | --- | --- | --- |
| 300 | 10¹⁷ | −0.251 | −997 | −949 | −885 | −978 | −996 | 7.65×10¹² |
| 300 | 3×10¹⁷ | −0.223 | −902 | −855 | −791 | −883 | −902 | 2.29×10¹³ |
| 300 | 10¹⁸ | −0.191 | −799 | −751 | −687 | −780 | −798 | 7.65×10¹³ |
| 300 | 3×10¹⁸ | −0.163 | −704 | −656 | −592 | −685 | −703 | 2.29×10¹⁴ |
| 300 | 10¹⁹ | −0.132 | −600 | −553 | −488 | −581 | −599 | 7.65×10¹⁴ |
| 300 | 3×10¹⁹ | −0.103 | −505 | −459 | −393 | −486 | −504 | 2.30×10¹⁵ |
| 300 | 10²⁰ | −0.071 | −400 | −357 | −288 | −382 | −398 | 7.71×10¹⁵ |
| 300 | 3×10²⁰ | −0.040 | −300 | −271 | −190 | −285 | −299 | 2.35×10¹⁶ |
| 300 | 10²¹ | +0.002 | −171 | −218 | −78 | −166 | −172 | 8.63×10¹⁶ |
| 600 | 10¹⁷ | −0.519 | −969 | −1118 | −928 | −988 | −992 | 7.90×10¹² |
| 600 | 3×10¹⁷ | −0.462 | −875 | −1024 | −834 | −894 | −897 | 2.37×10¹³ |
| 600 | 10¹⁸ | −0.399 | −771 | −920 | −730 | −790 | −793 | 7.90×10¹³ |
| 600 | 3×10¹⁸ | −0.343 | −676 | −825 | −635 | −695 | −699 | 2.37×10¹⁴ |
| 600 | 10¹⁹ | −0.280 | −572 | −722 | −531 | −591 | −595 | 7.90×10¹⁴ |
| 600 | 3×10¹⁹ | −0.223 | −477 | −627 | −437 | −497 | −500 | 2.37×10¹⁵ |
| 600 | 10²⁰ | −0.160 | −372 | −523 | −333 | −392 | −395 | 7.91×10¹⁵ |
| 600 | 3×10²⁰ | −0.099 | −274 | −429 | −238 | −295 | −298 | 2.37×10¹⁶ |
| 600 | 10²¹ | −0.024 | −156 | −322 | −134 | −184 | −185 | 7.86×10¹⁶ |
| 900 | 10¹⁷ | −0.797 | −980 | −1096 | −980 | −1008 | −1007 | 7.34×10¹² |
| 900 | 3×10¹⁷ | −0.712 | −885 | −1001 | −886 | −913 | −913 | 2.20×10¹³ |
| 900 | 10¹⁸ | −0.619 | −782 | −897 | −782 | −809 | −809 | 7.34×10¹³ |
| 900 | 3×10¹⁸ | −0.533 | −687 | −803 | −687 | −715 | −714 | 2.20×10¹⁴ |
| 900 | 10¹⁹ | −0.440 | −583 | −699 | −583 | −611 | −611 | 7.34×10¹⁴ |
| 900 | 3×10¹⁹ | −0.354 | −488 | −604 | −489 | −516 | −516 | 2.20×10¹⁵ |
| 900 | 10²⁰ | −0.260 | −384 | −499 | −386 | −412 | −412 | 7.32×10¹⁵ |
| 900 | 3×10²⁰ | −0.171 | −287 | −402 | −293 | −316 | −316 | 2.19×10¹⁶ |
| 900 | 10²¹ | −0.064 | −178 | −289 | −196 | −210 | −208 | 7.13×10¹⁶ |

With four different tenths of the k-points left out of the fit, the mean S at 300 K and 10¹⁹ electrons per cm³ is −581.3, −582.2, −581.6 and −581.2.

### Limits

The error bar on a Seebeck coefficient from the bands alone is its largest change when a tenth of the k-points is left out of the fit. That covers the sampling alone, and not the functional or the model. Spin–orbit coupling is left out of F3-1, though heavy elements make up much of a band edge in the run that relaxed the cell, so that side's mass is uncertain. U − J is 5.3 eV on Np f, as fixed by matching HSE06's gap in this compound. The moments were started parallel, which needn't be the lowest order, and the cell ended with 15.0 μB. That state is kept at every temperature. That parts the two spins' edges by 1 meV for holes and 1051 meV for electrons. Once heat disorders the moments both spins would count alike, which can double a band's effective density of states and add up to (k/e) ln 2 to the size of its Seebeck coefficient. Spin–orbit coupling is left out, though it's strong in the open f shell of Np. So the moments are of spin alone, and wherever f states carry the current these values may be off by far more than their error bars. Any open shell's filling is the one in which the run settled, and wasn't compared with others. These Seebeck coefficients rest on that run's bands, so they're less sure than their bars. No power factor is given. Moments that heat has disordered would scatter the carriers and change their bands, which this calculation leaves out. The holes are so heavy that they may hop, and the Seebeck coefficient of a band then doesn't apply. The electrons are so heavy that they may hop, and the Seebeck coefficient of a band then doesn't apply. The bands are taken as rigid, and as they are at 0 K. Whether the crystal can be doped so far, or survives these temperatures, isn't decided here.
